# Local structure and the atoms' vibrations: Y2Ta2Po, polymorph S1

Y2Ta2Po is treated as an alloy, with no charges.

The potential here is PET-MAD (pet-mad-s v1.6.0), an open one that learned r²SCAN and covers these elements. It has no spin–orbit coupling, and no bar covers that. Po is given a mass of 208.98, and the heat and damage of radioactive decay are left out.

Total scattering and X-ray absorption fine structure see distances between atoms, blurred by vibration. Neighbours tend to move together, so the blur is less than their separate motions would give. For two atoms joined by the unit vector d, the mean square relative displacement is σ² = d·U₁·d + d·U₂·d − 2⟨(d·u₁)(d·u₂)⟩, where U is an atom's own mean square displacement and the last term is summed over all the phonons with their phases.

## Polymorph S1

The phonons are PET-MAD's, from a supercell of 190 atoms and a mesh of 18×12×8 wave vectors. Distances are those of its static structure, with no thermal expansion.

### Near contacts

Each row is a set of contacts that symmetry makes equal, in the first shell of its two elements. Two elements are listed if their shortest distance is within 1.25 times the larger of their nearest-neighbour distances. A shell ends at the widest gap in their distances that begins within 1.35 times the shortest. σ² is in Å². The last column is the share of the two atoms' separate motion at 300 K that their moving together removes.

| Pair | Length (Å) | In the primitive cell | σ² at 20 K | σ² at 100 K | σ² at 200 K | σ² at 300 K | σ² at 450 K | σ² at 600 K | Correlation |
| --- | --- | --- | --- | --- | --- | --- | --- | --- | --- |
| Y–Y | 3.845 | 1 | 0.0031 | 0.0046 | 0.0079 | 0.0115 | 0.0170 | 0.0226 | 30% |
| Y–Y | 3.845 | 1 | 0.0030 | 0.0045 | 0.0077 | 0.0112 | 0.0166 | 0.0220 | 30% |
| Y–Y | 3.847 | 1 | 0.0031 | 0.0046 | 0.0079 | 0.0115 | 0.0170 | 0.0225 | 30% |
| Y–Y | 3.847 | 1 | 0.0030 | 0.0045 | 0.0077 | 0.0112 | 0.0166 | 0.0220 | 30% |
| Y–Y | 3.848 | 1 | 0.0031 | 0.0046 | 0.0079 | 0.0115 | 0.0170 | 0.0226 | 30% |
| Y–Y | 3.848 | 2 | 0.0030 | 0.0045 | 0.0077 | 0.0112 | 0.0166 | 0.0220 | 30% |
| Y–Y | 3.849 | 1 | 0.0030 | 0.0046 | 0.0078 | 0.0114 | 0.0169 | 0.0224 | 30% |
| Y–Y | 4.260 | 1 | 0.0036 | 0.0063 | 0.0113 | 0.0166 | 0.0247 | 0.0328 | 15% |
| Y–Y | 4.260 | 1 | 0.0036 | 0.0061 | 0.0110 | 0.0161 | 0.0239 | 0.0317 | 16% |
| Y–Y | 4.260 | 1 | 0.0039 | 0.0068 | 0.0123 | 0.0181 | 0.0268 | 0.0357 | 12% |
| Y–Y | 4.260 | 1 | 0.0039 | 0.0066 | 0.0120 | 0.0176 | 0.0261 | 0.0347 | 13% |
| Y–Ta | 3.125 | 1 | 0.0019 | 0.0026 | 0.0042 | 0.0060 | 0.0089 | 0.0118 | 55% |
| Y–Ta | 3.127 | 1 | 0.0019 | 0.0026 | 0.0042 | 0.0060 | 0.0089 | 0.0117 | 55% |
| Y–Ta | 3.215 | 1 | 0.0023 | 0.0035 | 0.0060 | 0.0088 | 0.0130 | 0.0172 | 45% |
| Y–Ta | 3.217 | 1 | 0.0023 | 0.0035 | 0.0061 | 0.0089 | 0.0131 | 0.0174 | 45% |
| Y–Ta | 3.217 | 1 | 0.0023 | 0.0035 | 0.0060 | 0.0087 | 0.0128 | 0.0170 | 46% |
| Y–Ta | 3.219 | 1 | 0.0023 | 0.0035 | 0.0060 | 0.0087 | 0.0128 | 0.0170 | 46% |
| Y–Ta | 3.288 | 1 | 0.0022 | 0.0033 | 0.0057 | 0.0082 | 0.0122 | 0.0161 | 42% |
| Y–Ta | 3.288 | 1 | 0.0022 | 0.0033 | 0.0056 | 0.0081 | 0.0120 | 0.0159 | 42% |
| Y–Ta | 3.289 | 1 | 0.0022 | 0.0033 | 0.0056 | 0.0082 | 0.0121 | 0.0161 | 42% |
| Y–Ta | 3.291 | 1 | 0.0022 | 0.0033 | 0.0056 | 0.0081 | 0.0120 | 0.0159 | 42% |
| Y–Ta | 3.423 | 1 | 0.0025 | 0.0040 | 0.0071 | 0.0104 | 0.0154 | 0.0205 | 32% |
| Y–Ta | 3.425 | 1 | 0.0025 | 0.0040 | 0.0071 | 0.0104 | 0.0155 | 0.0205 | 32% |
| Y–Ta | 3.426 | 1 | 0.0025 | 0.0041 | 0.0072 | 0.0105 | 0.0155 | 0.0206 | 32% |
| Y–Ta | 3.428 | 1 | 0.0025 | 0.0041 | 0.0072 | 0.0106 | 0.0157 | 0.0208 | 32% |
| Y–Ta | 3.428 | 1 | 0.0025 | 0.0040 | 0.0071 | 0.0103 | 0.0153 | 0.0203 | 32% |
| Y–Ta | 3.428 | 1 | 0.0025 | 0.0040 | 0.0071 | 0.0104 | 0.0154 | 0.0204 | 32% |
| Y–Ta | 3.429 | 1 | 0.0025 | 0.0041 | 0.0073 | 0.0106 | 0.0157 | 0.0209 | 32% |
| Y–Ta | 3.437 | 1 | 0.0025 | 0.0041 | 0.0073 | 0.0107 | 0.0158 | 0.0210 | 31% |
| Y–Ta | 3.634 | 1 | 0.0028 | 0.0050 | 0.0090 | 0.0133 | 0.0197 | 0.0262 | 19% |
| Y–Ta | 3.641 | 1 | 0.0028 | 0.0050 | 0.0090 | 0.0132 | 0.0197 | 0.0261 | 19% |
| Y–Ta | 3.641 | 1 | 0.0028 | 0.0049 | 0.0089 | 0.0131 | 0.0195 | 0.0259 | 20% |
| Y–Ta | 3.642 | 1 | 0.0028 | 0.0050 | 0.0091 | 0.0133 | 0.0198 | 0.0263 | 18% |
| Y–Po | 3.169 | 1 | 0.0021 | 0.0030 | 0.0050 | 0.0073 | 0.0108 | 0.0143 | 56% |
| Y–Po | 3.171 | 1 | 0.0021 | 0.0030 | 0.0050 | 0.0073 | 0.0108 | 0.0143 | 55% |
| Y–Po | 3.174 | 1 | 0.0021 | 0.0030 | 0.0052 | 0.0075 | 0.0111 | 0.0147 | 55% |
| Y–Po | 3.174 | 1 | 0.0021 | 0.0030 | 0.0051 | 0.0074 | 0.0110 | 0.0145 | 55% |
| Y–Po | 3.265 | 2 | 0.0023 | 0.0035 | 0.0060 | 0.0088 | 0.0130 | 0.0173 | 42% |
| Y–Po | 3.265 | 1 | 0.0022 | 0.0034 | 0.0060 | 0.0087 | 0.0128 | 0.0170 | 42% |
| Y–Po | 3.266 | 1 | 0.0022 | 0.0034 | 0.0060 | 0.0087 | 0.0129 | 0.0171 | 42% |
| Y–Po | 3.355 | 1 | 0.0026 | 0.0045 | 0.0080 | 0.0118 | 0.0175 | 0.0233 | 33% |
| Y–Po | 3.358 | 1 | 0.0026 | 0.0045 | 0.0080 | 0.0118 | 0.0175 | 0.0233 | 33% |
| Y–Po | 3.362 | 1 | 0.0026 | 0.0045 | 0.0081 | 0.0119 | 0.0177 | 0.0235 | 33% |
| Y–Po | 3.364 | 1 | 0.0027 | 0.0046 | 0.0083 | 0.0121 | 0.0180 | 0.0239 | 32% |
| Ta–Ta | 2.755 | 1 | 0.0014 | 0.0020 | 0.0034 | 0.0049 | 0.0072 | 0.0095 | 62% |
| Ta–Ta | 2.759 | 1 | 0.0014 | 0.0020 | 0.0034 | 0.0050 | 0.0073 | 0.0097 | 61% |
| Ta–Ta | 2.760 | 1 | 0.0014 | 0.0020 | 0.0034 | 0.0049 | 0.0073 | 0.0096 | 61% |
| Ta–Ta | 2.760 | 1 | 0.0014 | 0.0020 | 0.0034 | 0.0050 | 0.0073 | 0.0097 | 61% |
| Ta–Ta | 2.761 | 1 | 0.0014 | 0.0020 | 0.0034 | 0.0049 | 0.0072 | 0.0095 | 62% |
| Ta–Ta | 2.762 | 1 | 0.0014 | 0.0020 | 0.0034 | 0.0049 | 0.0072 | 0.0096 | 61% |
| Ta–Ta | 2.763 | 1 | 0.0014 | 0.0020 | 0.0034 | 0.0049 | 0.0073 | 0.0096 | 61% |
| Ta–Ta | 2.765 | 1 | 0.0014 | 0.0020 | 0.0034 | 0.0050 | 0.0073 | 0.0097 | 61% |
| Ta–Ta | 3.012 | 1 | 0.0016 | 0.0025 | 0.0044 | 0.0064 | 0.0095 | 0.0126 | 40% |
| Ta–Ta | 3.013 | 1 | 0.0016 | 0.0025 | 0.0044 | 0.0065 | 0.0096 | 0.0127 | 39% |
| Ta–Ta | 3.506 | 1 | 0.0022 | 0.0044 | 0.0081 | 0.0120 | 0.0178 | 0.0237 | 12% |
| Ta–Ta | 3.518 | 1 | 0.0022 | 0.0043 | 0.0080 | 0.0118 | 0.0176 | 0.0234 | 12% |
| Po–Po | 3.923 | 1 | 0.0020 | 0.0039 | 0.0073 | 0.0108 | 0.0161 | 0.0214 | 32% |
| Po–Po | 3.924 | 1 | 0.0020 | 0.0039 | 0.0073 | 0.0108 | 0.0162 | 0.0215 | 32% |
| Po–Po | 3.925 | 1 | 0.0020 | 0.0039 | 0.0073 | 0.0107 | 0.0160 | 0.0213 | 32% |
| Po–Po | 3.926 | 1 | 0.0020 | 0.0039 | 0.0073 | 0.0108 | 0.0162 | 0.0215 | 32% |
| Po–Po | 4.260 | 1 | 0.0022 | 0.0049 | 0.0092 | 0.0136 | 0.0203 | 0.0270 | 22% |
| Po–Po | 4.260 | 1 | 0.0023 | 0.0049 | 0.0092 | 0.0137 | 0.0205 | 0.0272 | 22% |

Where a shell is narrow, a measurement sees its thermal σ² and the static variance of its lengths added together. By kind, and split at any gap of over 0.2 Å, these are:

| Pair | Contacts in the primitive cell | Mean length (Å) | Static variance (Å²) | Thermal σ² at 20 K (Å²) | At 300 K | Range of lengths (Å) | Range of σ² at 300 K |
| --- | --- | --- | --- | --- | --- | --- | --- |
| Y–Y from 3.85 Å | 8 | 3.847 | 0.0000 | 0.0030 | 0.0114 | 3.845 to 3.849 | 0.0112 to 0.0115 |
| Y–Y from 4.26 Å | 4 | 4.260 | 0.0000 | 0.0037 | 0.0171 | 4.260 to 4.260 | 0.0161 to 0.0181 |
| Y–Ta | 22 | 3.375 | 0.0253 | 0.0024 | 0.0098 | 3.125 to 3.642 | 0.0060 to 0.0133 |
| Y–Po | 12 | 3.266 | 0.0059 | 0.0023 | 0.0093 | 3.169 to 3.364 | 0.0073 to 0.0121 |
| Ta–Ta from 2.75 Å | 8 | 2.761 | 0.0000 | 0.0014 | 0.0049 | 2.755 to 2.765 | 0.0049 to 0.0050 |
| Ta–Ta from 3.01 Å | 2 | 3.013 | 0.0000 | 0.0016 | 0.0064 | 3.012 to 3.013 | 0.0064 to 0.0065 |
| Ta–Ta from 3.51 Å | 2 | 3.512 | 0.0000 | 0.0022 | 0.0119 | 3.506 to 3.518 | 0.0118 to 0.0120 |
| Po–Po from 3.92 Å | 4 | 3.924 | 0.0000 | 0.0020 | 0.0108 | 3.923 to 3.926 | 0.0107 to 0.0108 |
| Po–Po from 4.26 Å | 2 | 4.260 | 0.0000 | 0.0022 | 0.0137 | 4.260 to 4.260 | 0.0136 to 0.0137 |

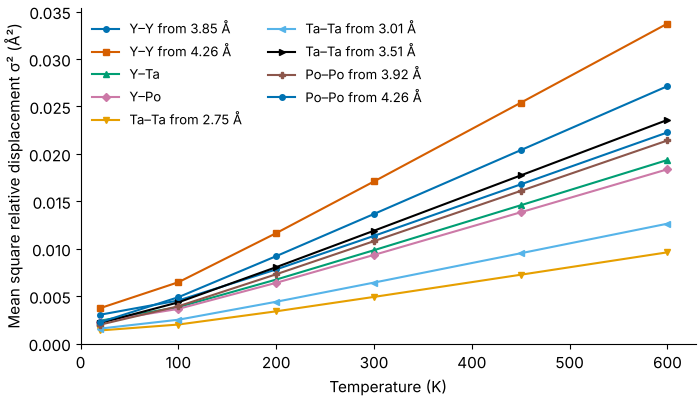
The mean σ² of each kind of near contact in S1. A stiff bond has a small value that rises slowly.

### Pair distribution

Every pair within 13.5 Å adds a Gaussian of variance σ² at its distance. With ρᵢⱼ(r) the pairs of two elements per Å and per atom, each counted from both of its atoms, ρ the atoms per Å³ and w an element's weight, G(r) = Σ wᵢ·wⱼ·ρᵢⱼ(r)/(⟨w⟩²·r) − 4πr·ρ. Here ρ = 1/26.912. For X-rays w is taken as the atomic number. At 300 K, in 1/Å²:

| r (Å) | X-rays |
| --- | --- |
| 1.20 | −0.56 |
| 1.30 | −0.61 |
| 1.40 | −0.65 |
| 1.50 | −0.70 |
| 1.60 | −0.75 |
| 1.70 | −0.79 |
| 1.80 | −0.84 |
| 1.90 | −0.89 |
| 2.00 | −0.93 |
| 2.10 | −0.98 |
| 2.20 | −1.03 |
| 2.30 | −1.07 |
| 2.40 | −1.12 |
| 2.50 | −1.16 |
| 2.60 | −0.85 |
| 2.70 | 2.00 |
| 2.80 | 2.62 |
| 2.90 | −0.36 |
| 3.00 | −0.10 |
| 3.10 | 0.98 |
| 3.20 | 2.24 |
| 3.30 | 2.39 |
| 3.40 | 1.67 |
| 3.50 | 0.69 |
| 3.60 | −0.29 |
| 3.70 | −0.67 |
| 3.80 | −0.24 |
| 3.90 | 0.20 |
| 4.00 | −0.43 |
| 4.10 | −0.89 |
| 4.20 | −0.28 |
| 4.30 | −0.26 |
| 4.40 | −1.26 |
| 4.50 | −1.89 |
| 4.60 | −1.79 |
| 4.70 | −1.15 |
| 4.80 | −0.63 |
| 4.90 | −0.58 |
| 5.00 | 0.25 |
| 5.10 | 1.67 |
| 5.20 | 2.33 |
| 5.30 | 1.86 |
| 5.40 | 1.50 |
| 5.50 | 1.54 |
| 5.60 | 0.58 |
| 5.70 | −0.92 |
| 5.80 | −1.42 |
| 5.90 | −1.00 |
| 6.00 | −0.87 |
| 6.10 | −1.59 |
| 6.20 | −1.99 |
| 6.30 | −0.63 |
| 6.40 | 1.52 |
| 6.50 | 1.93 |
| 6.60 | 0.97 |
| 6.70 | 0.44 |
| 6.80 | 0.90 |
| 6.90 | 0.94 |
| 7.00 | −0.07 |
| 7.10 | −1.06 |
| 7.20 | −1.35 |
| 7.30 | −0.71 |
| 7.40 | −0.31 |
| 7.50 | −0.97 |
| 7.60 | −0.52 |
| 7.70 | 1.13 |
| 7.80 | 2.14 |
| 7.90 | 1.82 |
| 8.00 | 0.55 |

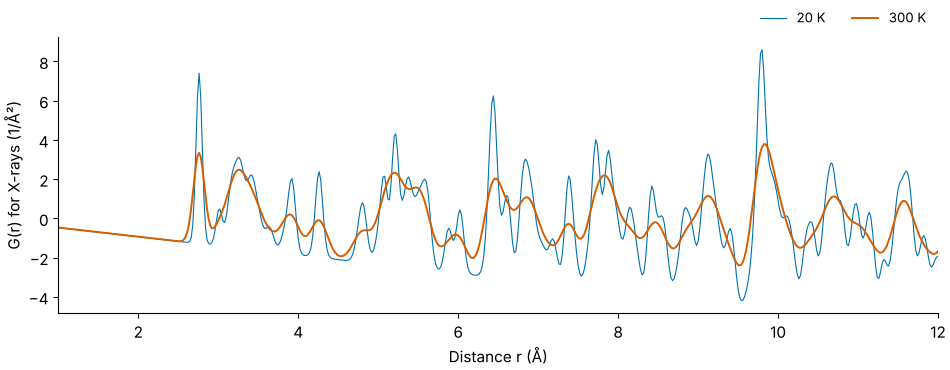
The reduced pair distribution function of S1 at 20 and 300 K, weighted for X-rays. The peaks' widths come from harmonic vibration alone, with no instrument's blur.

### Kinetic energies and isotopes

An atom's kinetic energy K is half of its share of every mode's energy, and its mean force constant is its mass times its mean square angular frequency. K exceeds the classical 3kT/2 by an amount that, when hot, goes as the force constant over the mass, so among one element's sites the stiffest draws the heavy isotopes most. Modes too soft to count elsewhere are given their classical energy here. For a nominal isotope one unit heavier than the element's mean mass m, whether or not it has one, ln β = (K/kT − 3/2)/(m + 1), to first order in the mass. For the first site below at 300 K that is (40.110/25.852 − 1.5)/(88.91 + 1) = 0.57×10⁻³. Between two phases at equilibrium the difference of their 1000 ln β is the vibrational part of the fractionation, per thousand. In the heaviest elements the nucleus's size matters more.

| Element | Atoms | Nearest neighbour (Å) | K at 20 K (meV) | K at 300 K | K at 600 K | Force constant (N/m) | 1000 ln β at 300 K | At 600 K |
| --- | --- | --- | --- | --- | --- | --- | --- | --- |
| Y | 1 | 3.125 | 12.129 | 40.110 | 78.226 | 95 | 0.57 | 0.14 |
| Y | 1 | 3.127 | 12.262 | 40.139 | 78.241 | 97 | 0.59 | 0.15 |
| Y | 1 | 3.215 | 10.910 | 39.850 | 78.095 | 76 | 0.46 | 0.12 |
| Y | 1 | 3.217 | 11.013 | 39.871 | 78.105 | 78 | 0.47 | 0.12 |
| Ta | 1 | 2.760 | 10.285 | 39.797 | 78.068 | 147 | 0.22 | 0.05 |
| Ta | 1 | 2.755 | 10.255 | 39.792 | 78.066 | 147 | 0.22 | 0.05 |
| Ta | 1 | 2.755 | 10.506 | 39.844 | 78.092 | 154 | 0.23 | 0.06 |
| Ta | 1 | 2.759 | 10.444 | 39.831 | 78.085 | 152 | 0.22 | 0.06 |
| Po | 1 | 3.171 | 7.550 | 39.305 | 77.820 | 88 | not calculated | not calculated |
| Po | 1 | 3.169 | 7.538 | 39.304 | 77.820 | 87 | not calculated | not calculated |

## Limits

The motion is harmonic, so the peaks are symmetric. These values have no error bar of their own. As relaxed in the potential, S1 has only the symmetry P1 within the tolerance used, so tensors' entries that DFT's Cmcm forbids, and small differences between its equal sites, shouldn't be trusted. This potential isn't exactly invariant under rotation, so that need not be a real distortion. A shell ends at the widest gap in its distances that begins within 1.35 times the shortest. For loose contacts a small change of structure can move that end far, so their counts and means can't be compared between polymorphs. The Po–Po contacts stop at 4.260 Å, and the next is at 6.025 Å. No neutron scattering length is tabulated for Po in pymatgen, so no G(r) is given for neutrons.
